# Isotope shifts of the vibrations: USb3Ir2, polymorph F1

USb3Ir2 is treated as an alloy, with no charges.

The state of this polymorph that was run is F1-1.

The modes are from r²SCAN+rVV10 with a Hubbard U of 3.15 eV on U, in our DFT code. The log of the vibrations tells of the spins and the U.

Changing an isotope changes the masses and leaves the force constants alone, so the shifts show which atoms each line belongs to. The dynamical matrix was built again from the force constants that were calculated for the vibrations at Γ, with each of the elements below in turn given another mass, and modes were paired by the overlap of their eigenvectors. A star marks a pair whose squared overlap is under 0.7, where the new mass mixes neighbouring modes and the shift means little. The masses are physical constants.

| Element | Usual mass (amu) | Substituted mass (amu) |
| --- | --- | --- |
| Sb | 121.760 | 122.904 |

| cm⁻¹ | Symmetry | Sb's share (%), and shift with ¹²³Sb (cm⁻¹) |
| --- | --- | --- |
| 39.9 | Bg | 12, -0.02 |
| 41.3 | Bu | 26, -0.05 |
| 59.8 | Au | 22, -0.06 |
| 60.4 | Bg | 7, -0.02 |
| 60.7 | Ag | 9, -0.03 |
| 61.5 | Bu | 30, -0.09 |
| 63.8 | Bu | 24, -0.07 |
| 70.1 | Bu | 39, -0.13 |
| 72.1 | Bu | 27, -0.09 |
| 73.5 | Au | 21, -0.07 |
| 79.4 | Au | 15, -0.06 |
| 80.0 | Bu | 12, -0.04 |
| 80.4 | Bg | 28, -0.11 |
| 85.2 | Ag | 29, -0.12 |
| 86.9 | Bg | 30, -0.12 |
| 89.0 | Bu | 44, -0.18 |
| 89.2 | Au | 45, -0.19 |
| 91.1 | Bg | 31, -0.13 |
| 92.4 | Au | 14, -0.06 |
| 93.9 | Ag | 26, -0.12 |
| 97.7 | Bg | 27, -0.12 |
| 98.8 | Ag | 10, -0.05 |
| 99.0 | Bu | 36, -0.17 |
| 100.7 | Bu | 42, -0.19 |
| 100.9 | Au | 59, -0.28 |
| 105.6 | Bg | 17, -0.08 |
| 109.0 | Bu | 42, -0.21 |
| 109.6 | Au | 55, -0.30 |
| 110.1 | Ag | 13, -0.07 |
| 110.4 | Au | 46, -0.23 |
| 115.2 | Au | 34, -0.18 |
| 120.8 | Bu | 39, -0.22 |
| 121.5 | Au | 39, -0.22 |
| 129.4 | Bg | 22, -0.14 |
| 131.7 | Bu | 27, -0.16 |
| 131.9 | Bg | 31, -0.19 |
| 132.3 | Ag | 30, -0.19 |
| 133.2 | Bu | 24, -0.15 |
| 133.7 | Au | 22, -0.14 |
| 147.7 | Bg | 95, -0.65 |
| 147.9 | Ag | 94, -0.65 |
| 153.7 | Bg | 71, -0.51 |
| 154.8 | Ag | 100, -0.72 |
| 160.4 | Bu | 68, -0.51 |
| 160.6 | Au | 70, -0.52 |
| 163.2 | Ag | 95, -0.72 |
| 164.0 | Ag | 81, -0.62 |
| 165.5 | Bg | 79, -0.61 |
| 166.2 | Ag | 87, -0.68 |
| 166.3 | Bg | 89, -0.69 |
| 169.4 | Bu | 55, -0.43 |
| 173.1 | Bg | 70, -0.57 |
| 174.2 | Bu | 84, -0.68 |
| 174.4 | Au | 83, -0.67 |
| 178.7 | Bg | 72, -0.60 |
| 179.0 | Ag | 74, -0.61 |
| 181.1 | Au | 96, -0.81 |
| 188.1 | Au | 83, -0.72 |
| 188.4 | Bu | 82, -0.72 |
| 191.8 | Bg | 87, -0.77 |
| 191.9 | Ag | 87, -0.78 |
| 196.5 | Au | 100, -0.91 |
| 200.0 | Ag | 99, -0.93 |
| 204.2 | Bg | 68, -0.64 |
| 205.2 | Bu | 66, -0.63 |
| 206.9 | Bg | 65, -0.62 |
| 207.4 | Bu | 60, -0.58 |
| 207.6 | Ag | 65, -0.63 |
| 207.7 | Au | 60, -0.58 |

For a small change of mass, or a mode that the element dominates, and unless the mode mixes with a near one of its own symmetry, a shift is close to ω[√(1 − s(1 − m/m′)) − 1], where m and m′ are the two masses and s is the element's share of the kinetic energy. That is exact for a diatomic molecule, and for any mode to first order in the change of mass. For the mode at 200 cm⁻¹ (Ag) with ¹²³Sb that is 200.0 × [√(1 − 0.993 × 0.0093) − 1] = -0.93 cm⁻¹, against -0.93 from the whole matrix. The shifts are harmonic, and leave out the change of volume and the disorder of a mixture of isotopes.

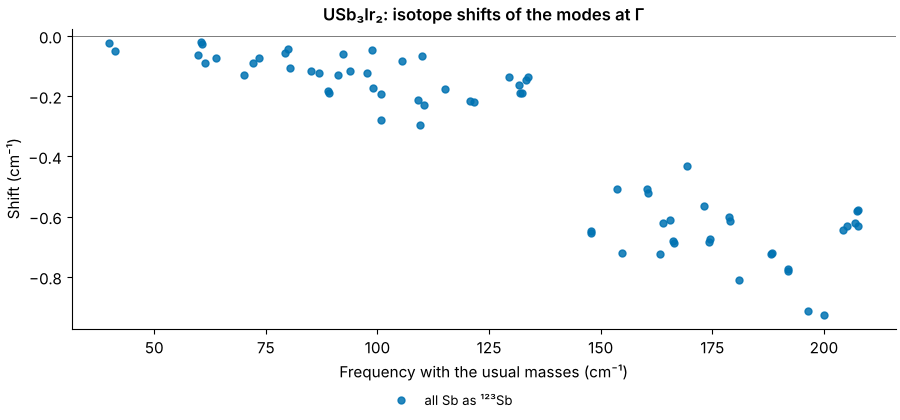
How far each real mode at Γ of polymorph F1 of USb3Ir2 moves when all atoms of one element are given another isotope's mass.
